# The electronic structure of AlCrGaAgBr8O, state by state (part 1 of 3)

The nominal charges in AlCrGaAgBr8O are Al +3, Cr +3, Ga +3, Ag +1, Br -1 and O -2. A search with a learned interatomic potential found its low states, of which a few were chosen to stand for the rest. The states were relaxed in DFT (VASP 6.6.1, r²SCAN+rVV10, PAW, a cutoff of 600 eV, no spin-orbit coupling and no U), keeping their symmetry. They were picked by the potential's energies, as the lowest states of the close polymorphs and of some unlike ones, with samples of the orderings, so some low states are left out. The relaxations used a coarser k-mesh than the final energies and bands. Spins started parallel, so other magnetic orders weren't tried here. A structure is given by its space group, its conventional cell in Å and degrees, and one atom of each site, with its Wyckoff position and fractional coordinates. Wave vectors and meshes refer to the primitive cell that was calculated, which isn't always the one printed. An atom's neighbours are those within 1.2 times the distance of its nearest, with each distance scaled by the two atoms' covalent radii, and any within the sum of those radii.

F1-1, one ordering of polymorph F1, has 26 atoms in the cell that was calculated.
Its relaxation, from the learned potential's structure, with the volume in Å³/atom, the pressure in GPa, the largest force in eV/Å and the energy in meV/atom above the last step's:
29.222 +0.51 0.140 +0.56
29.810 +0.29 0.137 +0.72
29.399 +0.02 0.017 0.00
Relaxed:
P-1; a 7.700, b 8.461, c 13.257, α 73.6, β 74.2, γ 70.2
Al 2i 0.205 0.298 0.748
Cr 2i 0.718 0.926 0.409
Ga 2i 0.808 0.121 0.174
Ag 2i 0.762 0.211 0.765
Br 2i 0.228 0.778 0.665
Br 2i 0.119 0.087 0.085
Br 2i 0.574 0.267 0.081
Br 2i 0.374 0.062 0.398
Br 2i 0.603 0.680 0.154
Br 2i 0.674 0.629 0.438
Br 2i 0.952 0.204 0.569
Br 2i 0.096 0.543 0.198
O 2i 0.221 0.089 0.743
Al has 4 Br/O at 1.74–2.37 Å; Cr has 6 Br/O at 1.97–2.56 Å; Ga has 4 Br/O at 1.86–2.42 Å; Ag has 4 Br at 2.61–2.87 Å.
By those neighbours, no two Al share an anion; the Cr polyhedra share edges with one another and form isolated groups; no two Ga share an anion; no two Ag share an anion. All the bonds between cations and anions together form chains.

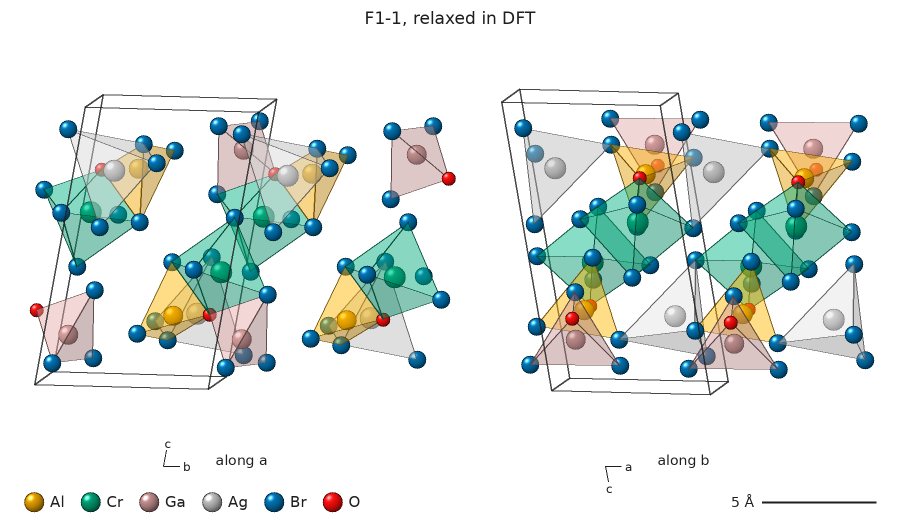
F1-1, relaxed in DFT, seen along a (left) and along b (right), with its conventional cell outlined. Polyhedra are drawn round Al, Cr, Ga and Ag.

Volume 29.40 Å³/atom. Energy 0.0 meV/atom above DFT's lowest, where the learned potential had 0.0 above its own lowest of these.
On the final k-mesh, 3×3×2, the largest force is 0.018 eV/Å.
The gap is 1.84 eV, and the smallest direct one 1.85 eV.
The valence top lies at Γ in the up spin, and is 51% Br p, 33% Ag d and 14% Cr d. Its inverse masses along x, y and z are 0.33, 0.17 and 0.10 per electron mass.
The conduction bottom lies at Z in the up spin, and is 74% Cr d and 21% Br p. Its inverse masses along x, y and z are 0.25, 0.37 and 0.05 per electron mass.
The net moment's size is 6.00 μB for the 26 atoms, with Cr 2.73 in the atoms' spheres.
The relaxation and the bands in r²SCAN+rVV10 took 8940 s on 16 CPU cores (Intel(R) Xeon(R) Processor).
The bands nearest the valence top, in eV from it, for the up spin:
Γ: -0.59 -0.58 -0.52 -0.44 -0.36 -0.18 -0.04 0.00 1.88 1.93 2.54 2.58 3.56 4.27 4.64 4.84
X: -0.58 -0.56 -0.54 -0.43 -0.37 -0.19 -0.02 -0.02 1.88 1.92 2.54 2.58 3.86 4.12 4.66 4.68
Y: -0.60 -0.58 -0.52 -0.43 -0.34 -0.26 -0.03 -0.03 2.02 2.08 2.52 2.58 4.07 4.25 4.82 4.83
Z: -0.66 -0.64 -0.50 -0.47 -0.21 -0.11 -0.06 -0.01 1.84 1.96 2.51 2.53 4.28 4.30 5.04 5.20
R: -0.67 -0.66 -0.51 -0.49 -0.20 -0.12 -0.07 -0.05 1.96 2.15 2.53 2.58 4.26 4.28 4.97 5.27
T: -0.61 -0.60 -0.51 -0.50 -0.20 -0.14 -0.08 -0.06 1.96 2.16 2.53 2.58 4.26 4.26 5.08 5.18
U: -0.65 -0.56 -0.51 -0.46 -0.19 -0.14 -0.05 -0.01 1.85 1.96 2.52 2.54 4.27 4.34 5.01 5.20
V: -0.61 -0.58 -0.54 -0.43 -0.34 -0.25 -0.04 0.00 2.02 2.08 2.53 2.58 4.11 4.25 4.74 4.91
0.5 of the way from Γ to X: -0.59 -0.57 -0.53 -0.44 -0.37 -0.19 -0.03 -0.01 1.88 1.92 2.54 2.58 3.68 4.22 4.64 4.77
0.5 of the way from Y to Γ: -0.59 -0.58 -0.53 -0.45 -0.33 -0.23 -0.04 -0.01 1.96 1.99 2.54 2.58 3.80 4.27 4.70 4.87
0.5 of the way from Γ to Z: -0.65 -0.62 -0.52 -0.45 -0.22 -0.12 -0.09 -0.02 1.86 1.95 2.52 2.56 3.95 4.26 4.76 5.03
0.5 of the way from R to Γ: -0.64 -0.60 -0.50 -0.48 -0.24 -0.17 -0.08 -0.04 1.91 2.04 2.54 2.58 3.95 4.26 4.76 5.05
0.5 of the way from Γ to T: -0.66 -0.61 -0.49 -0.45 -0.23 -0.17 -0.09 -0.03 1.91 2.04 2.54 2.58 3.95 4.26 4.80 5.01
0.5 of the way from U to Γ: -0.62 -0.59 -0.52 -0.48 -0.23 -0.14 -0.08 -0.02 1.86 1.95 2.53 2.55 3.99 4.26 4.74 5.02
0.5 of the way from Γ to V: -0.61 -0.56 -0.54 -0.46 -0.34 -0.22 -0.04 -0.01 1.96 2.00 2.54 2.58 3.84 4.24 4.68 4.87
The bands nearest the valence top, in eV from it, for the down spin:
Γ: -0.80 -0.65 -0.59 -0.57 -0.38 -0.32 -0.17 -0.12 3.09 3.12 3.15 3.18 3.28 3.34 3.44 3.62
X: -0.72 -0.67 -0.65 -0.55 -0.41 -0.31 -0.16 -0.15 3.10 3.12 3.14 3.18 3.27 3.34 3.44 3.68
Y: -0.76 -0.62 -0.60 -0.56 -0.43 -0.33 -0.17 -0.13 3.05 3.15 3.18 3.19 3.35 3.39 3.44 3.69
Z: -0.74 -0.66 -0.58 -0.49 -0.33 -0.33 -0.30 -0.20 3.05 3.09 3.18 3.25 3.31 3.32 3.49 3.69
R: -0.80 -0.76 -0.61 -0.60 -0.39 -0.29 -0.25 -0.21 3.13 3.17 3.19 3.21 3.35 3.35 3.52 3.70
T: -0.81 -0.70 -0.64 -0.57 -0.39 -0.31 -0.26 -0.23 3.11 3.17 3.21 3.21 3.34 3.36 3.52 3.70
U: -0.69 -0.68 -0.54 -0.53 -0.34 -0.32 -0.27 -0.21 3.06 3.10 3.16 3.25 3.32 3.33 3.48 3.68
V: -0.75 -0.68 -0.66 -0.54 -0.46 -0.30 -0.16 -0.14 3.07 3.15 3.18 3.19 3.35 3.38 3.45 3.66
0.5 of the way from Γ to X: -0.76 -0.65 -0.64 -0.55 -0.40 -0.31 -0.17 -0.13 3.09 3.12 3.14 3.18 3.27 3.34 3.44 3.68
0.5 of the way from Y to Γ: -0.77 -0.63 -0.60 -0.57 -0.41 -0.34 -0.17 -0.13 3.07 3.14 3.17 3.19 3.28 3.37 3.44 3.69
0.5 of the way from Γ to Z: -0.75 -0.70 -0.58 -0.51 -0.35 -0.33 -0.26 -0.15 3.06 3.13 3.16 3.21 3.28 3.37 3.44 3.67
0.5 of the way from R to Γ: -0.76 -0.67 -0.61 -0.58 -0.40 -0.30 -0.25 -0.18 3.11 3.15 3.18 3.23 3.26 3.35 3.47 3.69
0.5 of the way from Γ to T: -0.78 -0.68 -0.62 -0.53 -0.39 -0.30 -0.27 -0.17 3.10 3.15 3.18 3.24 3.26 3.36 3.46 3.69
0.5 of the way from U to Γ: -0.75 -0.64 -0.58 -0.54 -0.37 -0.33 -0.24 -0.17 3.07 3.12 3.16 3.21 3.28 3.37 3.44 3.67
0.5 of the way from Γ to V: -0.75 -0.67 -0.65 -0.55 -0.43 -0.31 -0.17 -0.14 3.08 3.15 3.17 3.19 3.29 3.36 3.45 3.67
The density of states per eV and atom, smeared by 0.1 eV, against the energy in eV from the valence top. An orbital's share counts only what lies in the atoms' spheres. Energies with no states are left out. Columns: total, O p, Cr d, Ga s, Br p, Br d, Ag d, up, down.
-7.2: 0.05 0.01 0.00 0.01 0.00 0.00 0.00 0.04 0.01
-7.0: 0.51 0.16 0.01 0.09 0.05 0.00 0.00 0.30 0.21
-6.8: 0.21 0.07 0.00 0.04 0.02 0.00 0.00 0.05 0.16
-5.6: 0.01 0.00 0.00 0.00 0.00 0.00 0.00 0.01 0.00
-5.4: 0.28 0.06 0.01 0.02 0.06 0.00 0.00 0.18 0.10
-5.2: 0.44 0.10 0.01 0.03 0.09 0.00 0.00 0.19 0.25
-5.0: 0.05 0.01 0.00 0.00 0.01 0.00 0.00 0.02 0.04
-4.8: 0.24 0.04 0.00 0.01 0.07 0.00 0.00 0.17 0.07
-4.6: 0.50 0.10 0.01 0.01 0.13 0.00 0.00 0.23 0.27
-4.4: 0.47 0.11 0.02 0.01 0.11 0.00 0.01 0.36 0.11
-4.2: 0.75 0.13 0.02 0.01 0.21 0.00 0.02 0.30 0.44
-4.0: 0.47 0.07 0.01 0.01 0.15 0.00 0.01 0.22 0.26
-3.8: 0.57 0.03 0.02 0.00 0.22 0.00 0.02 0.33 0.24
-3.6: 0.67 0.02 0.04 0.00 0.27 0.00 0.03 0.36 0.31
-3.4: 0.85 0.02 0.05 0.00 0.35 0.00 0.05 0.46 0.39
-3.2: 1.06 0.03 0.05 0.00 0.45 0.00 0.08 0.50 0.56
-3.0: 1.06 0.03 0.05 0.00 0.43 0.00 0.13 0.55 0.52
-2.8: 1.42 0.04 0.06 0.00 0.56 0.00 0.21 0.75 0.67
-2.6: 1.58 0.05 0.06 0.00 0.63 0.00 0.26 0.79 0.79
-2.4: 1.45 0.05 0.05 0.00 0.59 0.00 0.23 0.71 0.74
-2.2: 1.44 0.06 0.04 0.00 0.57 0.00 0.26 0.67 0.77
-2.0: 1.18 0.04 0.03 0.00 0.45 0.00 0.25 0.57 0.61
-1.8: 1.04 0.05 0.05 0.00 0.41 0.00 0.19 0.54 0.51
-1.6: 1.17 0.03 0.08 0.00 0.47 0.00 0.20 0.64 0.53
-1.4: 1.17 0.02 0.06 0.00 0.51 0.00 0.19 0.60 0.57
-1.2: 1.01 0.01 0.05 0.00 0.47 0.00 0.14 0.49 0.52
-1.0: 1.39 0.02 0.11 0.00 0.66 0.00 0.15 0.74 0.64
-0.8: 1.67 0.03 0.18 0.00 0.73 0.00 0.23 0.96 0.71
-0.6: 1.21 0.02 0.13 0.00 0.48 0.00 0.26 0.74 0.47
-0.4: 0.70 0.00 0.05 0.00 0.30 0.00 0.16 0.31 0.39
-0.2: 0.75 0.00 0.05 0.00 0.32 0.00 0.18 0.36 0.39
0.0: 0.38 0.00 0.05 0.00 0.15 0.00 0.08 0.33 0.05
0.2: 0.02 0.00 0.00 0.00 0.01 0.00 0.00 0.02 0.00
1.8: 0.09 0.00 0.06 0.00 0.02 0.00 0.00 0.09 0.00
2.0: 0.23 0.00 0.14 0.00 0.05 0.00 0.00 0.23 0.00
2.2: 0.06 0.00 0.04 0.00 0.01 0.00 0.00 0.06 0.00
2.4: 0.11 0.00 0.06 0.00 0.02 0.00 0.00 0.11 0.00
2.6: 0.26 0.01 0.16 0.00 0.04 0.00 0.00 0.26 0.00
2.8: 0.02 0.00 0.01 0.00 0.00 0.00 0.00 0.01 0.00
3.0: 0.22 0.00 0.15 0.01 0.01 0.00 0.00 0.00 0.22
3.2: 0.62 0.00 0.43 0.01 0.04 0.01 0.00 0.00 0.62
3.4: 0.42 0.00 0.29 0.01 0.03 0.01 0.00 0.00 0.42
3.6: 0.24 0.00 0.16 0.01 0.02 0.00 0.00 0.01 0.24
3.8: 0.36 0.01 0.22 0.02 0.04 0.01 0.00 0.02 0.34
4.0: 0.17 0.00 0.06 0.04 0.03 0.00 0.00 0.07 0.11
4.2: 0.35 0.01 0.02 0.19 0.09 0.01 0.00 0.22 0.13
4.4: 0.27 0.01 0.02 0.15 0.07 0.01 0.00 0.07 0.20
4.6: 0.08 0.00 0.00 0.02 0.01 0.00 0.00 0.04 0.03
4.8: 0.24 0.00 0.00 0.02 0.04 0.01 0.00 0.14 0.11
5.0: 0.27 0.00 0.01 0.01 0.04 0.01 0.00 0.13 0.14
5.2: 0.18 0.00 0.00 0.01 0.03 0.00 0.00 0.07 0.11
5.4: 0.06 0.00 0.00 0.00 0.01 0.00 0.00 0.04 0.02
5.6: 0.38 0.00 0.00 0.00 0.06 0.02 0.00 0.21 0.17
5.8: 0.36 0.01 0.00 0.00 0.06 0.02 0.00 0.17 0.19
6.0: 0.40 0.01 0.00 0.00 0.04 0.02 0.00 0.21 0.19
6.2: 0.34 0.01 0.00 0.00 0.03 0.02 0.00 0.16 0.18
6.4: 0.39 0.00 0.00 0.00 0.03 0.03 0.00 0.21 0.18
6.6: 0.58 0.00 0.00 0.01 0.04 0.04 0.00 0.29 0.30
6.8: 0.60 0.00 0.00 0.01 0.05 0.04 0.00 0.32 0.28
7.0: 0.75 0.01 0.00 0.02 0.07 0.05 0.00 0.38 0.38
7.2: 0.69 0.01 0.00 0.02 0.06 0.05 0.00 0.35 0.34
7.4: 0.68 0.01 0.00 0.02 0.06 0.05 0.00 0.34 0.34
7.6: 0.57 0.01 0.00 0.01 0.05 0.04 0.00 0.29 0.28
7.8: 0.55 0.01 0.00 0.01 0.05 0.05 0.00 0.30 0.25
8.0: 0.67 0.01 0.00 0.01 0.05 0.06 0.00 0.32 0.34

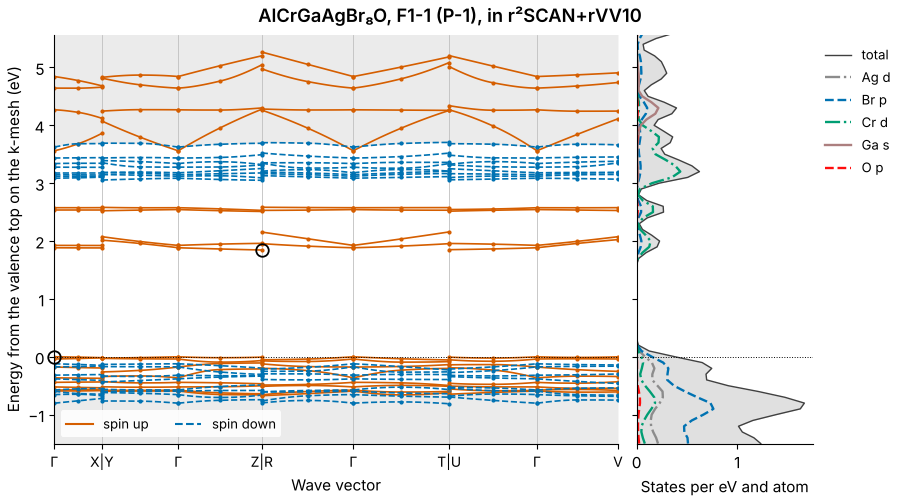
Bands and density of states of F1-1, in its cell of 26 atoms. The gap is 1.84 eV and indirect. The valence top lies at Γ with most weight on Br p, and the conduction bottom at Z with most on Cr d. Dots are calculated levels and lines join them in order of energy; only 16 bands round the valence top were kept for each spin, and any others lie in the grey areas. Rings mark the band edges.

F1-20, an ordering of polymorph F1, has 52 atoms in the cell that was calculated.
Its relaxation, from the learned potential's structure, with the volume in Å³/atom, the pressure in GPa, the largest force in eV/Å and the energy in meV/atom above the last step's:
29.218 +0.51 0.168 +0.63
29.806 +0.28 0.159 +0.79
29.392 +0.01 0.021 0.00
Relaxed:
P1; a 9.273, b 13.252, c 13.277, α 70.3, β 88.1, γ 84.3
Al 0.346 0.538 0.821
Al 0.655 0.460 0.179
Al 0.844 0.040 0.822
Al 0.454 0.250 0.251
Cr 0.895 0.177 0.592
Cr 0.104 0.823 0.409
Cr 0.396 0.678 0.592
Cr 0.605 0.322 0.409
Ga 0.949 0.748 0.249
Ga 0.052 0.253 0.750
Ga 0.158 0.967 0.175
Ga 0.552 0.752 0.751
Ag 0.275 0.516 0.234
Ag 0.722 0.483 0.765
Ag 0.777 0.015 0.235
Ag 0.221 0.982 0.766
Br 0.729 0.495 0.333
Br 0.009 0.900 0.914
Br 0.157 0.575 0.918
Br 0.155 0.782 0.603
Br 0.986 0.106 0.086
Br 0.273 0.503 0.666
Br 0.844 0.216 0.399
Br 0.844 0.421 0.083
Br 0.960 0.358 0.850
Br 0.023 0.347 0.561
Br 0.375 0.424 0.429
Br 0.040 0.643 0.148
Br 0.783 0.677 0.804
Br 0.627 0.578 0.570
Br 0.979 0.652 0.438
Br 0.223 0.321 0.198
Br 0.226 0.997 0.337
Br 0.510 0.398 0.912
Br 0.656 0.079 0.918
Br 0.655 0.283 0.601
Br 0.491 0.600 0.088
Br 0.771 0.004 0.667
Br 0.345 0.719 0.398
Br 0.348 0.923 0.081
Br 0.459 0.856 0.852
Br 0.522 0.848 0.563
Br 0.872 0.922 0.431
Br 0.539 0.143 0.153
Br 0.283 0.176 0.803
Br 0.125 0.076 0.571
Br 0.476 0.154 0.437
Br 0.716 0.822 0.197
O 0.068 0.848 0.258
O 0.930 0.152 0.744
O 0.568 0.346 0.255
O 0.431 0.651 0.744
Al has 4 Br/O at 1.75–2.39 Å; Cr has 6 Br/O at 1.95–2.56 Å; Ga has 4 Br/O at 1.84–2.43 Å; Ag has 4 Br at 2.61–2.90 Å.
By those neighbours, the Al polyhedra share corners with one another and form isolated groups; the Cr polyhedra share edges with one another and form isolated groups; the Ga polyhedra share corners with one another and form isolated groups; no two Ag share an anion. All the bonds between cations and anions together form chains.

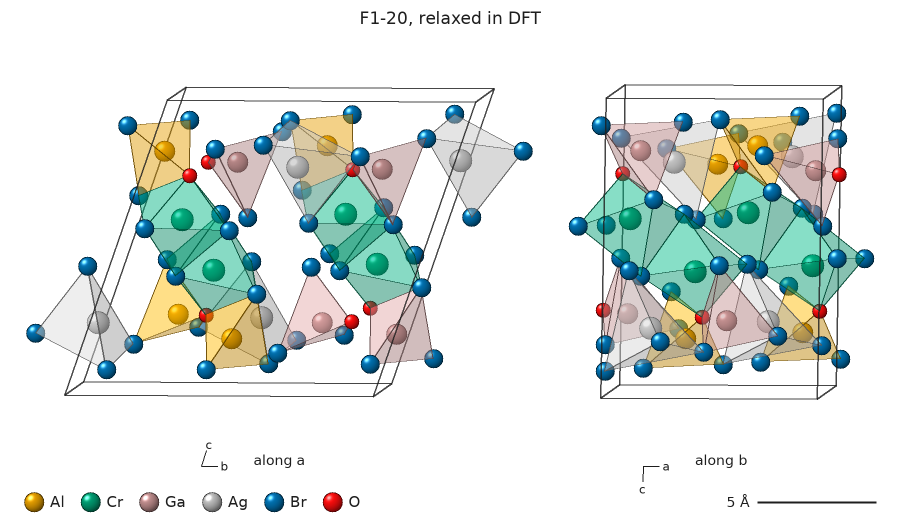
F1-20, relaxed in DFT, seen along a (left) and along b (right), with its conventional cell outlined. Polyhedra are drawn round Al, Cr, Ga and Ag.

Volume 29.39 Å³/atom. Energy +0.6 meV/atom above DFT's lowest, where the learned potential had +1.0 above its own lowest of these.
On the final k-mesh, 3×2×2, the largest force is 0.021 eV/Å.
The gap is 1.84 eV, and direct to within 0.005 eV.
The valence top lies at k = (0.333, 0.500, 0.500) in the calculated cell's axes in the up spin, and is 46% Br p, 34% Ag d and 16% Cr d. Its inverse masses along x, y and z are 0.11, 0.16 and 0.18 per electron mass.
The conduction bottom lies at k = (0.333, 0.500, 0.000) in the calculated cell's axes in the up spin, and is 74% Cr d and 21% Br p. Its inverse masses along x, y and z are 0.17, 0.42 and 0.03 per electron mass.
The net moment's size is 12.00 μB for the 52 atoms, with Cr 2.73 in the atoms' spheres.
The relaxation and the bands in r²SCAN+rVV10 took 24415 s on 16 CPU cores (Intel(R) Xeon(R) Processor).
The density of states per eV and atom, smeared by 0.1 eV, against the energy in eV from the valence top. An orbital's share counts only what lies in the atoms' spheres. Energies with no states are left out. Columns: total, O p, Cr d, Ga s, Br p, Ag d, up, down.
-7.2: 0.12 0.04 0.00 0.03 0.01 0.00 0.09 0.03
-7.0: 0.43 0.13 0.01 0.09 0.04 0.00 0.21 0.22
-6.8: 0.19 0.07 0.00 0.01 0.02 0.00 0.08 0.11
-6.6: 0.03 0.01 0.00 0.00 0.00 0.00 0.00 0.03
-5.8: 0.02 0.00 0.00 0.01 0.01 0.00 0.02 0.01
-5.6: 0.15 0.02 0.00 0.04 0.04 0.00 0.08 0.08
-5.4: 0.22 0.06 0.01 0.02 0.04 0.00 0.14 0.08
-5.2: 0.33 0.10 0.01 0.01 0.06 0.00 0.14 0.19
-5.0: 0.05 0.02 0.00 0.00 0.01 0.00 0.01 0.04
-4.8: 0.23 0.04 0.00 0.01 0.06 0.00 0.15 0.07
-4.6: 0.48 0.09 0.01 0.01 0.13 0.00 0.25 0.23
-4.4: 0.42 0.11 0.02 0.00 0.09 0.01 0.28 0.15
-4.2: 0.64 0.11 0.02 0.01 0.18 0.01 0.28 0.36
-4.0: 0.61 0.07 0.01 0.00 0.21 0.01 0.29 0.32
-3.8: 0.59 0.04 0.02 0.00 0.23 0.01 0.33 0.26
-3.6: 0.68 0.02 0.04 0.00 0.27 0.03 0.36 0.31
-3.4: 0.85 0.03 0.05 0.00 0.35 0.05 0.46 0.39
-3.2: 1.04 0.03 0.05 0.00 0.43 0.08 0.49 0.55
-3.0: 1.08 0.03 0.05 0.00 0.44 0.13 0.55 0.53
-2.8: 1.40 0.04 0.06 0.00 0.56 0.21 0.74 0.67
-2.6: 1.55 0.05 0.06 0.00 0.61 0.26 0.78 0.77
-2.4: 1.45 0.05 0.05 0.00 0.59 0.22 0.71 0.74
-2.2: 1.46 0.06 0.04 0.00 0.58 0.26 0.68 0.78
-2.0: 1.24 0.04 0.03 0.00 0.47 0.27 0.61 0.63
-1.8: 1.06 0.05 0.05 0.00 0.42 0.19 0.53 0.52
-1.6: 1.11 0.03 0.08 0.00 0.45 0.19 0.61 0.50
-1.4: 1.16 0.02 0.06 0.00 0.50 0.19 0.60 0.56
-1.2: 0.98 0.01 0.06 0.00 0.46 0.13 0.49 0.49
-1.0: 1.33 0.02 0.11 0.00 0.62 0.15 0.72 0.61
-0.8: 1.70 0.03 0.16 0.00 0.77 0.23 0.95 0.75
-0.6: 1.30 0.03 0.13 0.00 0.54 0.26 0.79 0.51
-0.4: 0.71 0.01 0.05 0.00 0.31 0.15 0.33 0.38
-0.2: 0.75 0.00 0.05 0.00 0.32 0.18 0.36 0.39
0.0: 0.38 0.00 0.05 0.00 0.15 0.08 0.33 0.06
0.2: 0.02 0.00 0.00 0.00 0.01 0.00 0.02 0.00
1.8: 0.11 0.00 0.07 0.00 0.02 0.00 0.11 0.00
2.0: 0.22 0.00 0.13 0.00 0.05 0.00 0.22 0.00
2.2: 0.06 0.00 0.03 0.00 0.01 0.00 0.06 0.00
2.4: 0.13 0.01 0.08 0.00 0.02 0.00 0.13 0.00
2.6: 0.22 0.01 0.14 0.00 0.04 0.00 0.22 0.00
2.8: 0.03 0.00 0.02 0.00 0.00 0.00 0.03 0.01
3.0: 0.27 0.00 0.18 0.01 0.01 0.00 0.00 0.27
3.2: 0.60 0.00 0.42 0.02 0.04 0.00 0.00 0.60
3.4: 0.42 0.00 0.29 0.01 0.04 0.00 0.01 0.42
3.6: 0.27 0.00 0.17 0.02 0.03 0.00 0.02 0.26
3.8: 0.41 0.01 0.21 0.06 0.06 0.00 0.08 0.33
4.0: 0.28 0.01 0.07 0.10 0.06 0.00 0.13 0.15
4.2: 0.21 0.01 0.03 0.09 0.05 0.00 0.06 0.15
4.4: 0.12 0.00 0.01 0.06 0.03 0.00 0.07 0.05
4.6: 0.13 0.00 0.01 0.05 0.03 0.00 0.05 0.08
4.8: 0.18 0.00 0.00 0.03 0.03 0.00 0.10 0.09
5.0: 0.29 0.00 0.01 0.02 0.05 0.00 0.15 0.14
5.2: 0.23 0.00 0.00 0.01 0.04 0.00 0.10 0.13
5.4: 0.07 0.00 0.00 0.00 0.01 0.00 0.03 0.03
5.6: 0.26 0.00 0.00 0.00 0.04 0.00 0.15 0.12
5.8: 0.42 0.01 0.00 0.00 0.06 0.00 0.21 0.20
6.0: 0.42 0.01 0.00 0.00 0.05 0.00 0.21 0.20
6.2: 0.41 0.01 0.00 0.00 0.04 0.00 0.20 0.21
6.4: 0.41 0.00 0.00 0.00 0.03 0.00 0.22 0.19
6.6: 0.53 0.00 0.00 0.01 0.04 0.00 0.26 0.27
6.8: 0.61 0.01 0.00 0.01 0.05 0.00 0.32 0.29
7.0: 0.69 0.01 0.00 0.01 0.06 0.00 0.35 0.34
7.2: 0.71 0.01 0.00 0.01 0.06 0.00 0.36 0.35
7.4: 0.67 0.01 0.00 0.01 0.06 0.00 0.33 0.33
7.6: 0.56 0.01 0.00 0.01 0.05 0.00 0.28 0.29

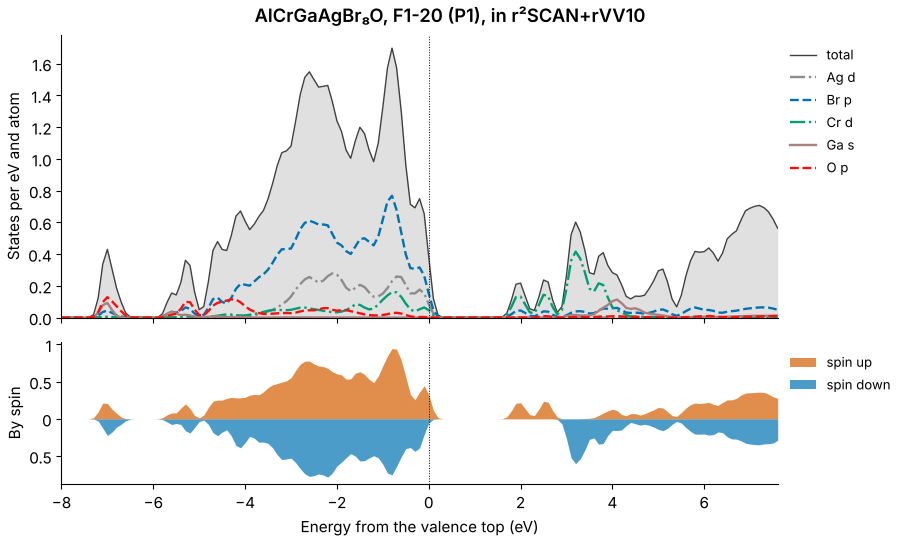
Density of states of F1-20, smeared by 0.1 eV. The gap on the k-mesh is 1.84 eV. The valence top has most weight on Br p, and the conduction bottom on Cr d. No bands along a path were calculated for this cell of 52 atoms.

F1-3, an ordering of polymorph F1, has 52 atoms in the cell that was calculated.
Its relaxation, from the learned potential's structure, with the volume in Å³/atom, the pressure in GPa, the largest force in eV/Å and the energy in meV/atom above the last step's:
29.240 +0.50 0.169 +0.62
29.240 +0.50 0.169 +0.62
29.828 +0.28 0.161 +0.81
29.393 +0.01 0.019 0.00
Relaxed:
P1; a 9.293, b 13.234, c 13.268, α 70.3, β 88.2, γ 84.3
Al 0.046 0.250 0.749
Al 0.845 0.040 0.822
Al 0.454 0.248 0.252
Al 0.546 0.749 0.750
Cr 0.895 0.177 0.592
Cr 0.104 0.822 0.409
Cr 0.396 0.677 0.592
Cr 0.604 0.323 0.409
Ga 0.343 0.533 0.826
Ga 0.657 0.464 0.174
Ga 0.948 0.748 0.250
Ga 0.157 0.967 0.175
Ag 0.274 0.513 0.234
Ag 0.725 0.486 0.766
Ag 0.778 0.016 0.236
Ag 0.222 0.982 0.767
Br 0.727 0.496 0.335
Br 0.009 0.900 0.914
Br 0.153 0.578 0.919
Br 0.156 0.781 0.603
Br 0.985 0.105 0.086
Br 0.275 0.502 0.664
Br 0.844 0.217 0.399
Br 0.847 0.418 0.082
Br 0.963 0.358 0.846
Br 0.023 0.347 0.563
Br 0.374 0.424 0.429
Br 0.039 0.642 0.149
Br 0.776 0.679 0.805
Br 0.627 0.577 0.570
Br 0.978 0.651 0.439
Br 0.223 0.319 0.197
Br 0.226 0.997 0.337
Br 0.515 0.395 0.915
Br 0.656 0.079 0.917
Br 0.656 0.283 0.602
Br 0.485 0.602 0.085
Br 0.772 0.004 0.667
Br 0.345 0.718 0.399
Br 0.346 0.922 0.081
Br 0.461 0.856 0.848
Br 0.523 0.847 0.564
Br 0.873 0.921 0.431
Br 0.538 0.141 0.154
Br 0.276 0.178 0.803
Br 0.125 0.076 0.572
Br 0.476 0.152 0.439
Br 0.716 0.822 0.197
O 0.067 0.847 0.259
O 0.932 0.154 0.746
O 0.566 0.344 0.258
O 0.434 0.653 0.744
Al has 4 Br/O at 1.74–2.39 Å; Cr has 6 Br/O at 1.95–2.56 Å; Ga has 4 Br/O at 1.84–2.43 Å; Ag has 4 Br at 2.61–2.89 Å.
By those neighbours, the Al polyhedra share corners with one another and form isolated groups; the Cr polyhedra share edges with one another and form isolated groups; the Ga polyhedra share corners with one another and form isolated groups; no two Ag share an anion. All the bonds between cations and anions together form chains.

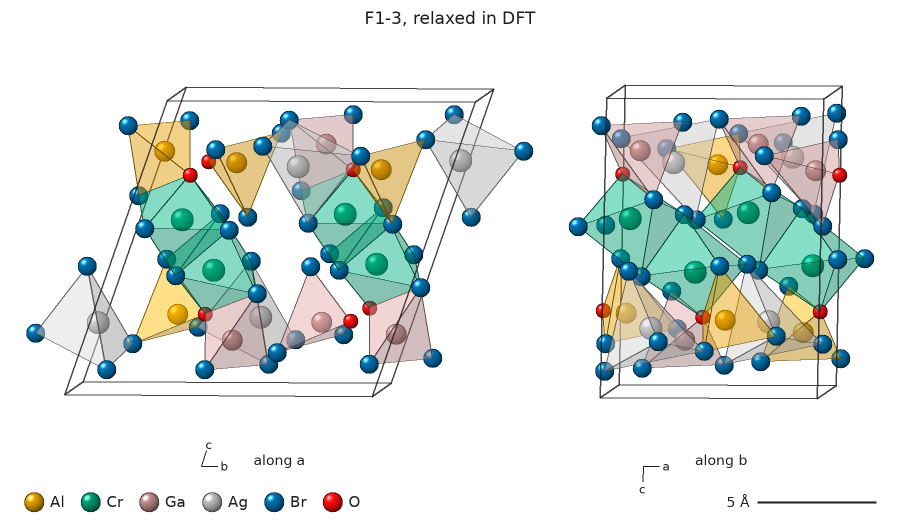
F1-3, relaxed in DFT, seen along a (left) and along b (right), with its conventional cell outlined. Polyhedra are drawn round Al, Cr, Ga and Ag.

Volume 29.39 Å³/atom. Energy +0.2 meV/atom above DFT's lowest, where the learned potential had +0.3 above its own lowest of these.
On the final k-mesh, 3×2×2, the largest force is 0.019 eV/Å.
The gap is 1.84 eV, and direct to within 0.005 eV.
The valence top lies at k = (0.333, 0.500, 0.500) in the calculated cell's axes in the up spin, and is 47% Br p, 33% Ag d and 17% Cr d. Its inverse masses along x, y and z are 0.10, 0.14 and 0.16 per electron mass.
The conduction bottom lies at k = (0.333, 0.500, 0.000) in the calculated cell's axes in the up spin, and is 74% Cr d and 21% Br p. Its inverse masses along x, y and z are 0.18, 0.42 and 0.03 per electron mass.
The net moment's size is 12.00 μB for the 52 atoms, with Cr 2.73 in the atoms' spheres.
The relaxation and the bands in r²SCAN+rVV10 took 6174 s on 60 CPU cores (AMD EPYC), not counting earlier runs of it.
The density of states per eV and atom, smeared by 0.1 eV, against the energy in eV from the valence top. An orbital's share counts only what lies in the atoms' spheres. Energies with no states are left out. Columns: total, O p, Cr d, Ga s, Br p, Ag d, up, down.
-7.2: 0.09 0.02 0.00 0.02 0.01 0.00 0.07 0.02
-7.0: 0.41 0.13 0.01 0.08 0.04 0.00 0.23 0.18
-6.8: 0.25 0.09 0.00 0.02 0.02 0.00 0.09 0.16
-6.6: 0.03 0.01 0.00 0.00 0.00 0.00 0.00 0.03
-5.8: 0.03 0.00 0.00 0.01 0.01 0.00 0.02 0.01
-5.6: 0.15 0.02 0.00 0.04 0.04 0.00 0.08 0.08
-5.4: 0.19 0.05 0.00 0.01 0.04 0.00 0.13 0.06
-5.2: 0.36 0.10 0.01 0.02 0.06 0.00 0.16 0.20
-5.0: 0.05 0.02 0.00 0.00 0.01 0.00 0.01 0.04
-4.8: 0.20 0.03 0.00 0.00 0.06 0.00 0.14 0.06
-4.6: 0.50 0.09 0.01 0.01 0.14 0.00 0.27 0.23
-4.4: 0.47 0.11 0.02 0.01 0.10 0.01 0.30 0.16
-4.2: 0.71 0.13 0.02 0.01 0.20 0.02 0.32 0.40
-4.0: 0.52 0.07 0.01 0.01 0.17 0.01 0.24 0.28
-3.8: 0.58 0.04 0.02 0.00 0.22 0.01 0.32 0.25
-3.6: 0.68 0.02 0.04 0.00 0.27 0.03 0.37 0.31
-3.4: 0.85 0.02 0.05 0.00 0.35 0.05 0.46 0.40
-3.2: 1.05 0.03 0.05 0.00 0.44 0.08 0.50 0.55
-3.0: 1.07 0.03 0.05 0.00 0.43 0.13 0.55 0.52
-2.8: 1.42 0.04 0.06 0.00 0.56 0.21 0.74 0.68
-2.6: 1.56 0.05 0.06 0.00 0.62 0.26 0.78 0.78
-2.4: 1.44 0.05 0.05 0.00 0.58 0.22 0.71 0.73
-2.2: 1.45 0.06 0.04 0.00 0.58 0.26 0.67 0.78
-2.0: 1.20 0.04 0.03 0.00 0.46 0.26 0.59 0.62
-1.8: 1.05 0.05 0.05 0.00 0.42 0.19 0.54 0.52
-1.6: 1.15 0.03 0.08 0.00 0.46 0.20 0.63 0.52
-1.4: 1.16 0.02 0.06 0.00 0.50 0.19 0.60 0.56
-1.2: 1.01 0.01 0.05 0.00 0.47 0.14 0.50 0.51
-1.0: 1.37 0.02 0.11 0.00 0.65 0.15 0.73 0.64
-0.8: 1.67 0.03 0.17 0.00 0.75 0.23 0.95 0.72
-0.6: 1.24 0.02 0.13 0.00 0.50 0.26 0.76 0.48
-0.4: 0.71 0.01 0.05 0.00 0.31 0.15 0.32 0.38
-0.2: 0.75 0.00 0.05 0.00 0.32 0.18 0.36 0.39
0.0: 0.39 0.00 0.05 0.00 0.15 0.09 0.33 0.06
0.2: 0.02 0.00 0.00 0.00 0.01 0.00 0.02 0.00
1.8: 0.10 0.00 0.06 0.00 0.02 0.00 0.10 0.00
2.0: 0.22 0.00 0.14 0.00 0.05 0.00 0.22 0.00
2.2: 0.06 0.00 0.04 0.00 0.01 0.00 0.06 0.00
2.4: 0.13 0.00 0.08 0.00 0.02 0.00 0.13 0.00
2.6: 0.23 0.01 0.14 0.00 0.04 0.00 0.23 0.00
2.8: 0.03 0.00 0.02 0.00 0.00 0.00 0.03 0.01
3.0: 0.25 0.00 0.17 0.01 0.01 0.00 0.00 0.25
3.2: 0.61 0.00 0.42 0.02 0.04 0.00 0.00 0.61
3.4: 0.43 0.00 0.29 0.01 0.04 0.00 0.01 0.42
3.6: 0.27 0.00 0.17 0.02 0.03 0.00 0.01 0.26
3.8: 0.39 0.01 0.21 0.05 0.05 0.00 0.06 0.33
4.0: 0.17 0.00 0.06 0.04 0.03 0.00 0.05 0.12
4.2: 0.24 0.01 0.02 0.12 0.06 0.00 0.13 0.11
4.4: 0.23 0.01 0.02 0.13 0.06 0.00 0.10 0.13
4.6: 0.17 0.00 0.01 0.06 0.04 0.00 0.07 0.10
4.8: 0.21 0.00 0.00 0.03 0.03 0.00 0.10 0.10
5.0: 0.28 0.00 0.01 0.02 0.05 0.00 0.14 0.14
5.2: 0.19 0.00 0.00 0.01 0.03 0.00 0.08 0.11
5.4: 0.09 0.00 0.00 0.00 0.01 0.00 0.05 0.04
5.6: 0.35 0.00 0.00 0.00 0.06 0.00 0.19 0.16
5.8: 0.35 0.01 0.00 0.00 0.05 0.00 0.17 0.17
6.0: 0.41 0.01 0.00 0.00 0.05 0.00 0.21 0.20
6.2: 0.37 0.01 0.00 0.00 0.04 0.00 0.18 0.19
6.4: 0.40 0.00 0.00 0.00 0.03 0.00 0.22 0.18
6.6: 0.56 0.00 0.00 0.01 0.04 0.00 0.28 0.29
6.8: 0.63 0.01 0.00 0.01 0.05 0.00 0.33 0.30
7.0: 0.68 0.01 0.00 0.01 0.06 0.00 0.35 0.33
7.2: 0.70 0.01 0.00 0.01 0.06 0.00 0.36 0.35
7.4: 0.68 0.01 0.00 0.01 0.06 0.00 0.35 0.34
7.6: 0.55 0.01 0.00 0.01 0.05 0.00 0.27 0.28
7.8: 0.50 0.01 0.00 0.01 0.04 0.00 0.26 0.24
8.0: 0.53 0.01 0.00 0.01 0.04 0.00 0.25 0.28
8.2: 0.45 0.01 0.00 0.01 0.04 0.00 0.23 0.22
8.4: 0.40 0.01 0.00 0.01 0.03 0.00 0.19 0.22

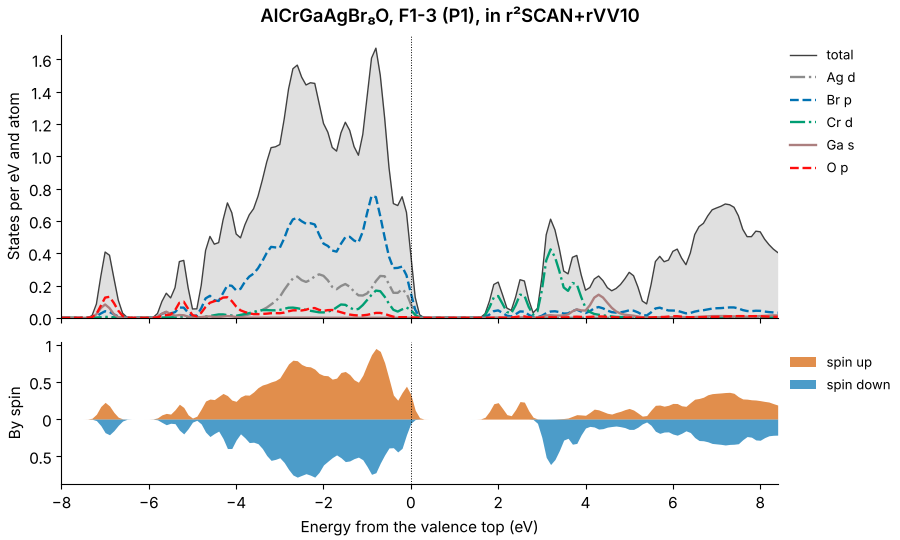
Density of states of F1-3, smeared by 0.1 eV. The gap on the k-mesh is 1.84 eV. The valence top has most weight on Br p, and the conduction bottom on Cr d. No bands along a path were calculated for this cell of 52 atoms.

F1-7, an ordering of polymorph F1, has 52 atoms in the cell that was calculated.
Its relaxation, from the learned potential's structure, with the volume in Å³/atom, the pressure in GPa, the largest force in eV/Å and the energy in meV/atom above the last step's:
29.236 +0.49 0.158 +0.61
29.824 +0.24 0.150 +0.79
29.408 0.00 0.021 0.00
Relaxed:
P1; a 9.284, b 13.245, c 13.277, α 70.3, β 88.1, γ 84.3
Al 0.346 0.540 0.821
Al 0.655 0.461 0.179
Al 0.454 0.251 0.251
Al 0.546 0.750 0.749
Cr 0.896 0.177 0.591
Cr 0.104 0.823 0.409
Cr 0.395 0.678 0.592
Cr 0.605 0.323 0.408
Ga 0.949 0.748 0.250
Ga 0.052 0.253 0.750
Ga 0.842 0.034 0.826
Ga 0.158 0.967 0.174
Ag 0.276 0.516 0.234
Ag 0.724 0.485 0.766
Ag 0.778 0.016 0.235
Ag 0.222 0.984 0.765
Br 0.728 0.496 0.334
Br 0.014 0.896 0.915
Br 0.158 0.577 0.917
Br 0.156 0.783 0.603
Br 0.986 0.104 0.085
Br 0.272 0.504 0.666
Br 0.844 0.217 0.398
Br 0.843 0.423 0.083
Br 0.961 0.358 0.850
Br 0.022 0.348 0.561
Br 0.375 0.424 0.429
Br 0.040 0.642 0.149
Br 0.776 0.679 0.803
Br 0.626 0.577 0.571
Br 0.978 0.652 0.439
Br 0.224 0.321 0.197
Br 0.227 0.998 0.336
Br 0.511 0.399 0.912
Br 0.652 0.079 0.919
Br 0.655 0.282 0.601
Br 0.490 0.601 0.088
Br 0.773 0.003 0.665
Br 0.345 0.719 0.399
Br 0.348 0.921 0.081
Br 0.460 0.856 0.847
Br 0.523 0.847 0.564
Br 0.873 0.922 0.430
Br 0.539 0.144 0.153
Br 0.283 0.178 0.803
Br 0.127 0.077 0.570
Br 0.477 0.153 0.437
Br 0.717 0.823 0.197
O 0.069 0.847 0.259
O 0.932 0.153 0.741
O 0.568 0.347 0.255
O 0.433 0.653 0.745
Al has 4 Br/O at 1.75–2.39 Å; Cr has 6 Br/O at 1.95–2.56 Å; Ga has 4 Br/O at 1.84–2.43 Å; Ag has 4 Br at 2.61–2.89 Å.
By those neighbours, the Al polyhedra share corners with one another and form isolated groups; the Cr polyhedra share edges with one another and form isolated groups; the Ga polyhedra share corners with one another and form isolated groups; no two Ag share an anion. All the bonds between cations and anions together form chains.

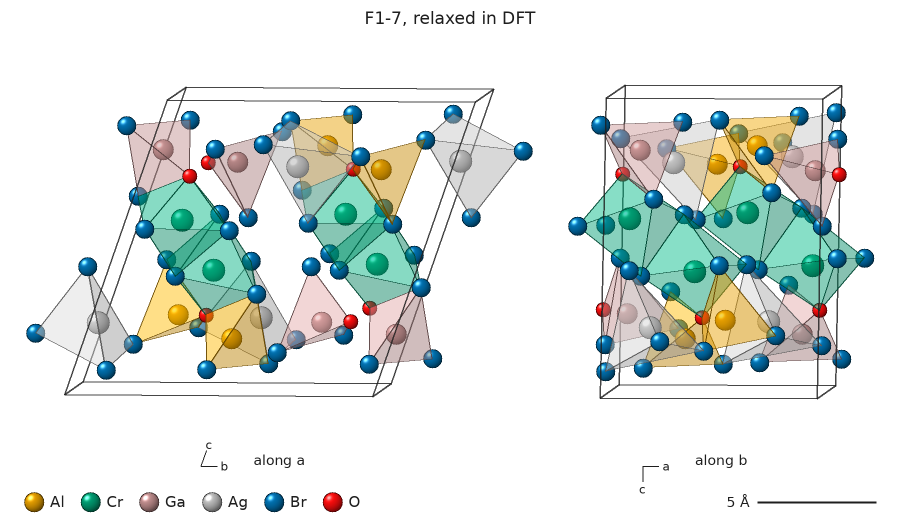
F1-7, relaxed in DFT, seen along a (left) and along b (right), with its conventional cell outlined. Polyhedra are drawn round Al, Cr, Ga and Ag.

Volume 29.41 Å³/atom. Energy +0.3 meV/atom above DFT's lowest, where the learned potential had +0.6 above its own lowest of these.
On the final k-mesh, 3×2×2, the largest force is 0.030 eV/Å.
The gap is 1.84 eV, and direct to within 0.005 eV.
The valence top lies at k = (0.333, 0.500, 0.500) in the calculated cell's axes in the up spin, and is 46% Br p, 34% Ag d and 16% Cr d. Its inverse masses along x, y and z are 0.11, 0.16 and 0.18 per electron mass.
The conduction bottom lies at k = (0.333, 0.500, 0.000) in the calculated cell's axes in the up spin, and is 74% Cr d and 21% Br p. Its inverse masses along x, y and z are 0.19, 0.41 and 0.03 per electron mass.
The net moment's size is 12.00 μB for the 52 atoms, with Cr 2.73 in the atoms' spheres.
The relaxation and the bands in r²SCAN+rVV10 took 22421 s on 16 CPU cores (Intel(R) Xeon(R) Processor @ 2.80GHz).
The bands nearest the valence top, in eV from it, for the up spin:
Γ: -0.36 -0.20 -0.17 -0.13 -0.08 -0.05 -0.03 -0.01 1.88 1.90 1.96 2.15 2.48 2.49 2.61 2.62
X: -0.20 -0.19 -0.13 -0.12 -0.09 -0.09 -0.03 -0.03 1.91 1.94 2.01 2.06 2.46 2.47 2.58 2.60
Y: -0.37 -0.20 -0.18 -0.12 -0.06 -0.05 -0.02 -0.01 1.87 1.90 1.97 2.15 2.48 2.49 2.61 2.63
Z: -0.25 -0.22 -0.17 -0.15 -0.09 -0.09 -0.04 -0.03 1.90 1.91 2.03 2.04 2.48 2.48 2.61 2.62
R_2: -0.35 -0.24 -0.19 -0.14 -0.04 -0.04 -0.01 0.00 1.84 1.94 2.03 2.07 2.46 2.47 2.59 2.61
T_2: -0.26 -0.23 -0.17 -0.15 -0.10 -0.09 -0.03 -0.02 1.90 1.91 2.03 2.04 2.48 2.49 2.61 2.63
U_2: -0.35 -0.25 -0.21 -0.10 -0.06 -0.03 -0.02 -0.01 1.84 1.94 2.02 2.08 2.45 2.47 2.58 2.61
V_2: -0.20 -0.18 -0.12 -0.11 -0.10 -0.08 -0.03 -0.03 1.90 1.94 2.01 2.06 2.47 2.47 2.60 2.61
0.2 of the way from Γ to X: -0.34 -0.20 -0.17 -0.12 -0.09 -0.05 -0.04 -0.01 1.88 1.91 1.96 2.15 2.48 2.49 2.61 2.62
0.4 of the way from Γ to X: -0.30 -0.20 -0.16 -0.12 -0.10 -0.05 -0.04 -0.01 1.89 1.92 1.96 2.13 2.47 2.48 2.60 2.62
0.6 of the way from Γ to X: -0.26 -0.19 -0.15 -0.11 -0.10 -0.07 -0.03 -0.02 1.90 1.93 1.97 2.11 2.46 2.48 2.59 2.61
0.8 of the way from Γ to X: -0.22 -0.19 -0.14 -0.12 -0.10 -0.08 -0.03 -0.02 1.90 1.94 1.99 2.08 2.46 2.47 2.59 2.61
0.2 of the way from Y to Γ: -0.37 -0.20 -0.18 -0.12 -0.06 -0.05 -0.03 -0.01 1.87 1.90 1.97 2.15 2.48 2.49 2.61 2.63
0.4 of the way from Y to Γ: -0.37 -0.20 -0.18 -0.12 -0.07 -0.05 -0.03 -0.01 1.87 1.90 1.97 2.15 2.48 2.49 2.61 2.63
0.6 of the way from Y to Γ: -0.36 -0.20 -0.17 -0.12 -0.07 -0.05 -0.03 -0.01 1.87 1.90 1.96 2.15 2.48 2.49 2.61 2.62
0.8 of the way from Y to Γ: -0.36 -0.20 -0.17 -0.13 -0.08 -0.05 -0.03 -0.01 1.88 1.90 1.96 2.15 2.48 2.49 2.61 2.62
0.2 of the way from Γ to Z: -0.35 -0.20 -0.17 -0.13 -0.08 -0.05 -0.04 -0.01 1.88 1.91 1.96 2.15 2.48 2.49 2.61 2.62
0.4 of the way from Γ to Z: -0.33 -0.20 -0.17 -0.12 -0.10 -0.05 -0.04 -0.02 1.88 1.92 1.96 2.13 2.48 2.49 2.61 2.62
0.6 of the way from Γ to Z: -0.29 -0.20 -0.17 -0.12 -0.11 -0.06 -0.04 -0.02 1.88 1.92 1.98 2.10 2.48 2.49 2.61 2.62
0.8 of the way from Γ to Z: -0.26 -0.21 -0.17 -0.14 -0.10 -0.08 -0.04 -0.03 1.89 1.92 2.00 2.07 2.48 2.48 2.61 2.62
0.2 of the way from R_2 to Γ: -0.34 -0.24 -0.19 -0.13 -0.05 -0.04 -0.01 0.00 1.85 1.96 2.02 2.06 2.46 2.47 2.60 2.61
0.4 of the way from R_2 to Γ: -0.33 -0.23 -0.20 -0.12 -0.06 -0.04 -0.02 -0.01 1.87 1.96 2.02 2.04 2.47 2.48 2.60 2.61
0.6 of the way from R_2 to Γ: -0.34 -0.21 -0.20 -0.12 -0.07 -0.04 -0.03 -0.01 1.90 1.93 1.98 2.09 2.47 2.48 2.61 2.62
0.8 of the way from R_2 to Γ: -0.35 -0.20 -0.18 -0.12 -0.08 -0.05 -0.03 -0.01 1.89 1.91 1.96 2.14 2.48 2.49 2.61 2.62
0.2 of the way from Γ to T_2: -0.35 -0.20 -0.17 -0.13 -0.08 -0.05 -0.03 -0.01 1.88 1.91 1.96 2.15 2.48 2.49 2.61 2.62
0.4 of the way from Γ to T_2: -0.33 -0.20 -0.17 -0.13 -0.10 -0.04 -0.03 -0.03 1.88 1.92 1.97 2.13 2.48 2.49 2.61 2.62
0.6 of the way from Γ to T_2: -0.31 -0.20 -0.17 -0.13 -0.11 -0.06 -0.03 -0.03 1.88 1.92 1.98 2.10 2.48 2.49 2.61 2.62
0.8 of the way from Γ to T_2: -0.28 -0.22 -0.17 -0.14 -0.11 -0.07 -0.03 -0.03 1.89 1.91 2.00 2.07 2.48 2.49 2.61 2.63
0.2 of the way from U_2 to Γ: -0.34 -0.25 -0.20 -0.10 -0.06 -0.03 -0.02 -0.01 1.85 1.96 2.02 2.06 2.46 2.47 2.58 2.61
0.4 of the way from U_2 to Γ: -0.33 -0.24 -0.20 -0.10 -0.07 -0.03 -0.03 -0.02 1.87 1.96 2.01 2.04 2.46 2.48 2.59 2.61
0.6 of the way from U_2 to Γ: -0.34 -0.21 -0.20 -0.11 -0.08 -0.04 -0.03 -0.02 1.90 1.93 1.97 2.09 2.47 2.48 2.60 2.61
0.8 of the way from U_2 to Γ: -0.35 -0.20 -0.18 -0.12 -0.08 -0.05 -0.03 -0.01 1.89 1.91 1.96 2.13 2.48 2.49 2.61 2.62
0.2 of the way from Γ to V_2: -0.34 -0.20 -0.17 -0.13 -0.08 -0.05 -0.03 -0.01 1.88 1.91 1.96 2.15 2.48 2.49 2.61 2.62
0.4 of the way from Γ to V_2: -0.31 -0.19 -0.17 -0.13 -0.09 -0.04 -0.03 -0.02 1.89 1.92 1.96 2.13 2.47 2.48 2.60 2.62
0.6 of the way from Γ to V_2: -0.27 -0.17 -0.15 -0.12 -0.09 -0.05 -0.03 -0.03 1.90 1.93 1.97 2.10 2.47 2.48 2.60 2.62
0.8 of the way from Γ to V_2: -0.23 -0.17 -0.13 -0.11 -0.09 -0.07 -0.03 -0.03 1.90 1.94 1.99 2.08 2.46 2.47 2.60 2.61
The bands nearest the valence top, in eV from it, for the down spin:
Γ: -0.40 -0.38 -0.32 -0.31 -0.26 -0.23 -0.16 -0.12 3.09 3.10 3.13 3.13 3.15 3.16 3.20 3.20
X: -0.40 -0.38 -0.32 -0.31 -0.24 -0.23 -0.16 -0.16 3.06 3.06 3.10 3.11 3.18 3.20 3.25 3.25
Y: -0.41 -0.39 -0.30 -0.29 -0.25 -0.21 -0.15 -0.15 3.11 3.11 3.12 3.13 3.15 3.16 3.19 3.21
Z: -0.40 -0.38 -0.31 -0.30 -0.26 -0.25 -0.17 -0.17 3.09 3.10 3.15 3.15 3.15 3.17 3.21 3.22
R_2: -0.46 -0.34 -0.32 -0.29 -0.26 -0.21 -0.15 -0.14 3.06 3.06 3.09 3.12 3.15 3.19 3.20 3.24
T_2: -0.41 -0.39 -0.31 -0.30 -0.23 -0.21 -0.19 -0.19 3.12 3.12 3.14 3.15 3.15 3.16 3.21 3.22
U_2: -0.43 -0.33 -0.33 -0.33 -0.29 -0.19 -0.16 -0.13 3.05 3.05 3.08 3.12 3.16 3.19 3.20 3.25
V_2: -0.39 -0.39 -0.29 -0.28 -0.21 -0.21 -0.17 -0.17 3.07 3.08 3.09 3.10 3.16 3.18 3.25 3.26
0.2 of the way from Γ to X: -0.40 -0.38 -0.32 -0.31 -0.25 -0.22 -0.17 -0.12 3.08 3.10 3.13 3.13 3.15 3.16 3.20 3.21
0.4 of the way from Γ to X: -0.40 -0.37 -0.33 -0.31 -0.24 -0.21 -0.18 -0.13 3.08 3.08 3.12 3.13 3.17 3.17 3.20 3.23
0.6 of the way from Γ to X: -0.40 -0.37 -0.33 -0.31 -0.24 -0.20 -0.19 -0.14 3.07 3.08 3.11 3.12 3.17 3.19 3.21 3.26
0.8 of the way from Γ to X: -0.40 -0.38 -0.33 -0.31 -0.24 -0.22 -0.17 -0.15 3.06 3.07 3.10 3.12 3.18 3.20 3.23 3.27
0.2 of the way from Y to Γ: -0.40 -0.39 -0.31 -0.29 -0.25 -0.22 -0.15 -0.14 3.11 3.11 3.13 3.13 3.15 3.16 3.19 3.21
0.4 of the way from Y to Γ: -0.40 -0.39 -0.31 -0.29 -0.25 -0.22 -0.16 -0.14 3.10 3.11 3.13 3.13 3.15 3.16 3.19 3.21
0.6 of the way from Y to Γ: -0.40 -0.39 -0.31 -0.30 -0.25 -0.22 -0.16 -0.13 3.09 3.10 3.13 3.13 3.15 3.16 3.19 3.21
0.8 of the way from Y to Γ: -0.40 -0.38 -0.32 -0.30 -0.25 -0.23 -0.16 -0.12 3.09 3.10 3.13 3.13 3.15 3.16 3.20 3.20
0.2 of the way from Γ to Z: -0.40 -0.38 -0.32 -0.30 -0.26 -0.22 -0.17 -0.12 3.09 3.10 3.13 3.13 3.15 3.16 3.19 3.21
0.4 of the way from Γ to Z: -0.40 -0.38 -0.33 -0.30 -0.26 -0.22 -0.18 -0.13 3.09 3.10 3.14 3.14 3.15 3.17 3.19 3.21
0.6 of the way from Γ to Z: -0.40 -0.38 -0.33 -0.29 -0.27 -0.21 -0.20 -0.14 3.09 3.10 3.14 3.15 3.15 3.17 3.19 3.22
0.8 of the way from Γ to Z: -0.40 -0.38 -0.32 -0.28 -0.28 -0.23 -0.19 -0.15 3.09 3.10 3.14 3.15 3.15 3.17 3.20 3.22
0.2 of the way from R_2 to Γ: -0.46 -0.35 -0.32 -0.30 -0.26 -0.21 -0.15 -0.14 3.06 3.07 3.09 3.12 3.15 3.19 3.20 3.24
0.4 of the way from R_2 to Γ: -0.44 -0.37 -0.31 -0.30 -0.26 -0.20 -0.15 -0.14 3.07 3.08 3.10 3.14 3.16 3.18 3.20 3.24
0.6 of the way from R_2 to Γ: -0.41 -0.38 -0.32 -0.31 -0.25 -0.21 -0.16 -0.13 3.08 3.09 3.12 3.15 3.16 3.17 3.19 3.23
0.8 of the way from R_2 to Γ: -0.39 -0.38 -0.32 -0.31 -0.25 -0.22 -0.16 -0.12 3.08 3.10 3.13 3.14 3.15 3.16 3.19 3.21
0.2 of the way from Γ to T_2: -0.40 -0.38 -0.32 -0.30 -0.26 -0.23 -0.17 -0.13 3.09 3.10 3.13 3.13 3.15 3.16 3.19 3.21
0.4 of the way from Γ to T_2: -0.40 -0.39 -0.31 -0.29 -0.26 -0.22 -0.17 -0.14 3.09 3.10 3.14 3.14 3.15 3.16 3.19 3.21
0.6 of the way from Γ to T_2: -0.41 -0.39 -0.31 -0.28 -0.27 -0.21 -0.18 -0.16 3.10 3.11 3.14 3.14 3.15 3.17 3.19 3.22
0.8 of the way from Γ to T_2: -0.41 -0.39 -0.31 -0.29 -0.24 -0.20 -0.20 -0.18 3.11 3.12 3.14 3.15 3.15 3.16 3.20 3.22
0.2 of the way from U_2 to Γ: -0.43 -0.35 -0.33 -0.33 -0.28 -0.19 -0.16 -0.13 3.05 3.06 3.09 3.12 3.16 3.19 3.20 3.25
0.4 of the way from U_2 to Γ: -0.42 -0.37 -0.34 -0.33 -0.26 -0.20 -0.16 -0.13 3.06 3.07 3.10 3.13 3.16 3.18 3.20 3.24
0.6 of the way from U_2 to Γ: -0.40 -0.39 -0.34 -0.32 -0.25 -0.21 -0.16 -0.12 3.08 3.09 3.12 3.13 3.16 3.17 3.19 3.23
0.8 of the way from U_2 to Γ: -0.40 -0.38 -0.33 -0.31 -0.25 -0.22 -0.16 -0.12 3.09 3.10 3.13 3.13 3.15 3.16 3.19 3.21
0.2 of the way from Γ to V_2: -0.40 -0.38 -0.32 -0.30 -0.25 -0.22 -0.17 -0.13 3.09 3.10 3.13 3.13 3.15 3.16 3.20 3.21
0.4 of the way from Γ to V_2: -0.40 -0.38 -0.33 -0.29 -0.24 -0.21 -0.17 -0.14 3.08 3.09 3.12 3.12 3.16 3.16 3.20 3.23
0.6 of the way from Γ to V_2: -0.40 -0.38 -0.33 -0.28 -0.23 -0.19 -0.18 -0.16 3.08 3.09 3.10 3.11 3.16 3.18 3.20 3.25
0.8 of the way from Γ to V_2: -0.40 -0.38 -0.31 -0.27 -0.23 -0.19 -0.18 -0.17 3.07 3.08 3.09 3.10 3.16 3.18 3.23 3.27
The density of states per eV and atom, smeared by 0.1 eV, against the energy in eV from the valence top. An orbital's share counts only what lies in the atoms' spheres. Energies with no states are left out. Columns: total, O p, Cr d, Ga s, Br p, Br d, Ag d, up, down.
-7.2: 0.14 0.04 0.00 0.04 0.01 0.00 0.00 0.10 0.04
-7.0: 0.28 0.08 0.00 0.07 0.03 0.00 0.00 0.13 0.15
-6.8: 0.28 0.12 0.00 0.00 0.02 0.00 0.00 0.14 0.14
-6.6: 0.06 0.03 0.00 0.00 0.00 0.00 0.00 0.01 0.06
-5.8: 0.06 0.01 0.00 0.02 0.01 0.00 0.00 0.04 0.02
-5.6: 0.29 0.03 0.00 0.07 0.07 0.00 0.00 0.14 0.15
-5.4: 0.08 0.02 0.00 0.01 0.01 0.00 0.00 0.06 0.03
-5.2: 0.27 0.10 0.01 0.00 0.03 0.00 0.00 0.14 0.13
-5.0: 0.07 0.02 0.00 0.00 0.01 0.00 0.00 0.01 0.05
-4.8: 0.15 0.02 0.00 0.00 0.05 0.00 0.00 0.10 0.04
-4.6: 0.52 0.08 0.01 0.00 0.15 0.00 0.01 0.29 0.23
-4.4: 0.49 0.12 0.02 0.01 0.11 0.00 0.01 0.30 0.19
-4.2: 0.67 0.12 0.02 0.01 0.19 0.00 0.01 0.30 0.36
-4.0: 0.56 0.07 0.01 0.00 0.19 0.00 0.01 0.26 0.31
-3.8: 0.59 0.04 0.02 0.00 0.23 0.00 0.01 0.33 0.25
-3.6: 0.67 0.02 0.04 0.00 0.27 0.00 0.03 0.36 0.31
-3.4: 0.85 0.02 0.05 0.00 0.35 0.00 0.05 0.46 0.39
-3.2: 1.04 0.03 0.05 0.00 0.43 0.00 0.08 0.49 0.55
-3.0: 1.08 0.03 0.05 0.00 0.44 0.00 0.13 0.56 0.52
-2.8: 1.40 0.04 0.06 0.00 0.55 0.00 0.21 0.73 0.67
-2.6: 1.57 0.05 0.06 0.00 0.62 0.00 0.26 0.79 0.78
-2.4: 1.44 0.05 0.05 0.00 0.58 0.00 0.22 0.71 0.74
-2.2: 1.44 0.06 0.04 0.00 0.57 0.00 0.26 0.67 0.77
-2.0: 1.23 0.04 0.03 0.00 0.47 0.00 0.27 0.60 0.63
-1.8: 1.06 0.05 0.05 0.00 0.42 0.00 0.19 0.54 0.52
-1.6: 1.13 0.04 0.08 0.00 0.45 0.00 0.19 0.62 0.51
-1.4: 1.16 0.02 0.06 0.00 0.50 0.00 0.19 0.60 0.56
-1.2: 1.00 0.01 0.06 0.00 0.46 0.00 0.14 0.49 0.50
-1.0: 1.34 0.02 0.11 0.00 0.63 0.00 0.15 0.72 0.62
-0.8: 1.68 0.03 0.16 0.00 0.76 0.00 0.23 0.94 0.74
-0.6: 1.29 0.03 0.13 0.00 0.52 0.00 0.26 0.79 0.50
-0.4: 0.71 0.01 0.05 0.00 0.31 0.00 0.15 0.33 0.38
-0.2: 0.75 0.00 0.05 0.00 0.32 0.00 0.18 0.36 0.40
0.0: 0.39 0.00 0.05 0.00 0.16 0.00 0.09 0.33 0.06
0.2: 0.02 0.00 0.00 0.00 0.01 0.00 0.00 0.02 0.00
1.8: 0.10 0.00 0.06 0.00 0.02 0.00 0.00 0.10 0.00
2.0: 0.22 0.00 0.14 0.00 0.05 0.00 0.00 0.22 0.00
2.2: 0.06 0.00 0.03 0.00 0.01 0.00 0.00 0.06 0.00
2.4: 0.14 0.01 0.08 0.00 0.02 0.00 0.00 0.14 0.00
2.6: 0.22 0.01 0.13 0.00 0.04 0.00 0.00 0.22 0.00
2.8: 0.03 0.00 0.02 0.00 0.00 0.00 0.00 0.03 0.00
3.0: 0.24 0.00 0.17 0.01 0.01 0.00 0.00 0.00 0.24
3.2: 0.63 0.00 0.43 0.01 0.04 0.01 0.00 0.00 0.62
3.4: 0.43 0.00 0.29 0.02 0.04 0.01 0.00 0.01 0.43
3.6: 0.27 0.00 0.16 0.03 0.03 0.00 0.00 0.02 0.26
3.8: 0.42 0.01 0.21 0.08 0.06 0.01 0.00 0.09 0.34
4.0: 0.21 0.01 0.06 0.07 0.04 0.00 0.00 0.08 0.13
4.2: 0.12 0.00 0.03 0.04 0.02 0.00 0.00 0.03 0.09
4.4: 0.21 0.01 0.01 0.11 0.05 0.01 0.00 0.14 0.07
4.6: 0.20 0.01 0.01 0.08 0.04 0.01 0.00 0.06 0.14
4.8: 0.19 0.00 0.00 0.02 0.03 0.01 0.00 0.10 0.09
5.0: 0.27 0.00 0.01 0.02 0.05 0.01 0.00 0.14 0.13
5.2: 0.21 0.00 0.00 0.01 0.04 0.01 0.00 0.09 0.12
5.4: 0.09 0.00 0.00 0.00 0.01 0.00 0.00 0.04 0.04
5.6: 0.29 0.00 0.00 0.00 0.05 0.02 0.00 0.15 0.14
5.8: 0.36 0.01 0.00 0.00 0.06 0.02 0.00 0.19 0.17
6.0: 0.42 0.01 0.00 0.00 0.05 0.02 0.00 0.21 0.20
6.2: 0.41 0.01 0.00 0.00 0.04 0.02 0.00 0.20 0.21
6.4: 0.42 0.00 0.00 0.01 0.03 0.03 0.00 0.23 0.19
6.6: 0.54 0.00 0.00 0.01 0.04 0.04 0.00 0.27 0.28
6.8: 0.61 0.01 0.00 0.01 0.05 0.04 0.00 0.32 0.30
7.0: 0.68 0.01 0.00 0.02 0.06 0.05 0.00 0.35 0.33
7.2: 0.69 0.01 0.00 0.02 0.06 0.05 0.00 0.35 0.34
7.4: 0.69 0.01 0.00 0.02 0.07 0.05 0.00 0.35 0.35
7.6: 0.58 0.01 0.00 0.02 0.05 0.04 0.00 0.29 0.29
7.8: 0.59 0.01 0.00 0.02 0.05 0.05 0.00 0.32 0.28
8.0: 0.74 0.01 0.00 0.03 0.06 0.06 0.00 0.38 0.36
8.2: 0.63 0.01 0.00 0.04 0.05 0.06 0.00 0.31 0.31
8.4: 0.65 0.01 0.00 0.33 0.05 0.06 0.00 0.33 0.32
8.6: 0.67 0.01 0.00 0.25 0.05 0.06 0.00 0.34 0.33
8.8: 0.75 0.01 0.01 0.06 0.06 0.07 0.00 0.39 0.36
9.0: 0.76 0.01 0.01 0.10 0.06 0.08 0.00 0.38 0.39
9.2: 0.75 0.01 0.01 0.40 0.06 0.08 0.00 0.36 0.39
9.4: 0.62 0.01 0.01 0.30 0.04 0.07 0.00 0.31 0.31
9.6: 0.77 0.01 0.01 0.15 0.06 0.09 0.00 0.41 0.36
9.8: 0.86 0.01 0.01 0.17 0.06 0.10 0.00 0.43 0.43
10.0: 0.83 0.01 0.01 0.17 0.06 0.10 0.00 0.41 0.42
10.2: 0.89 0.01 0.01 0.26 0.07 0.11 0.00 0.44 0.45
10.4: 0.95 0.01 0.01 0.40 0.07 0.13 0.00 0.49 0.46
10.6: 0.90 0.01 0.01 0.35 0.07 0.12 0.00 0.44 0.46

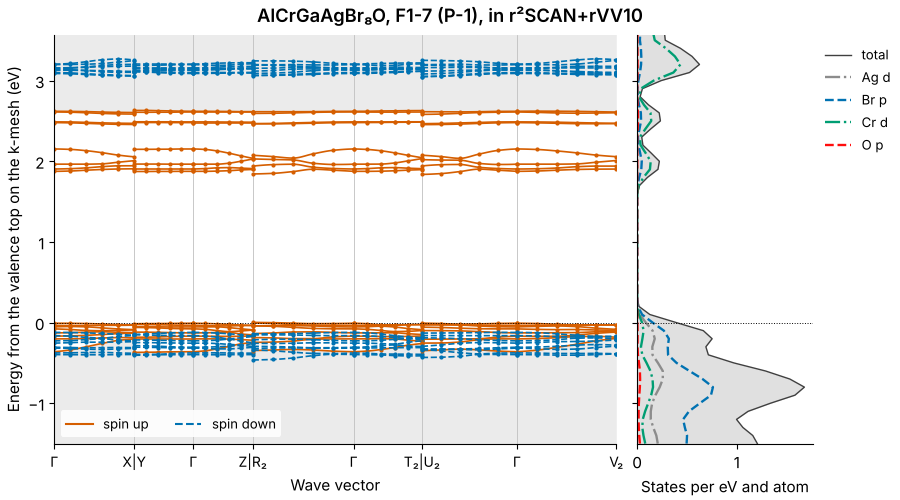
Bands and density of states of F1-7, in its cell of 52 atoms. The gap is 1.84 eV and direct to within 0.005 eV. The valence top lies at k = (0.33, 0.50, 0.50) in the calculated cell's axes with most weight on Br p, and the conduction bottom at k = (0.33, 0.50, 0.00) in the calculated cell's axes with most on Cr d. Dots are calculated levels and lines join them in order of energy; only 16 bands round the valence top were kept for each spin, and any others lie in the grey areas.
